# NMR shieldings and shifts: Na5SbO, polymorph S1

The nominal charges in Na5SbO are Na +1, Sb -3 and O -2.

A magnetic field drives currents in the electrons, whose own field at a nucleus is −σB. The shielding tensor σ has principal values σ₁₁ ≤ σ₂₂ ≤ σ₃₃. Their mean is the isotropic shielding, which places a line under fast spinning. The span σ₃₃ − σ₁₁ and the skew, 3(mean − σ₂₂)/span, give the shape of a powder's line at rest. A spectrum shows shifts and not shieldings, δ = σ(reference) − σ, so each reference here is calculated too.

VASP finds the currents by linear response with gauge-including projectors (GIPAW), at a cutoff of 600 eV and with scalar relativity. It has that response neither for hybrids nor with the kinetic-energy density, so the functional is r²SCAN-L, the form of r²SCAN that takes the density's Laplacian in its place, on the structures as r²SCAN+rVV10 relaxed them. Its gaps are too narrow, which tends to stretch the differences between sites. The k-meshes are moved off Γ, which makes them converge faster, and each crystal is run on two. Their difference is the error bar, which leaves out the functional's error, vibrations and spin–orbit coupling. That last omission matters at and beside Sb.

VASP lists each atom's tensor without and with the field of the sample's own magnetisation. The first is used here, and that field is added for a sphere from the valence electrons' susceptibility, since spherical cores add nothing to another nucleus's isotropic shielding. VASP has two approximations to that susceptibility, and this is the one called vGv, whereas its own second column takes pGv. The tensors are then averaged over the crystal's symmetry, of which VASP may use only a part.

Polymorph S1 has the space group Pnma and 28 atoms in its cell.

For reference, Na3Sb and Na2O are relaxed in the same way and put through the same calculation. They made up the lowest mixture of competing phases at 0 K in the learned potential of the structure search. DFT may favour another mixture, so a sample that split could hold other phases, with other spectra.

## Na5SbO, polymorph S1

Within 0.02 Å its space group is Pnma, and its cell of 28 atoms has these vectors in Å, which fix x, y and z: a₁ = (5.9215, 0.0000, 0.0000); a₂ = (0.0000, 6.3135, 0.0000); a₃ = (0.0000, 0.0000, 15.8937). Each atom's number in VASP's tables for this cell (a supercell has its own), its site and its fractional coordinates are:

```
  1 O1    0.24468 0.25000 0.68037
  2 O1    0.25532 0.75000 0.18037
  3 O1    0.75532 0.75000 0.31963
  4 O1    0.74468 0.25000 0.81963
  5 Na1   0.01663 0.47327 0.75580
  6 Na1   0.51663 0.47327 0.74420
  7 Na1   0.98337 0.52673 0.24420
  8 Na1   0.48337 0.52673 0.25580
  9 Na2   0.18941 0.99316 0.07733
 10 Na2   0.68941 0.50684 0.42267
 11 Na2   0.81059 0.00684 0.92267
 12 Na2   0.31059 0.49316 0.57733
 13 Na2   0.31059 0.00684 0.57733
 14 Na3   0.40675 0.25000 0.90649
 15 Na3   0.09324 0.75000 0.40649
 16 Na2   0.18941 0.50684 0.07733
 17 Na2   0.68941 0.99316 0.42267
 18 Na3   0.59324 0.75000 0.09351
 19 Na3   0.90675 0.25000 0.59351
 20 Na2   0.81059 0.49316 0.92267
 21 Na1   0.01663 0.02673 0.75580
 22 Na1   0.51663 0.02673 0.74420
 23 Na1   0.98337 0.97327 0.24420
 24 Na1   0.48337 0.97327 0.25580
 25 Sb1   0.21484 0.25000 0.40094
 26 Sb1   0.71484 0.25000 0.09906
 27 Sb1   0.78516 0.75000 0.59906
 28 Sb1   0.28516 0.75000 0.90094
```

| Site | Atoms in the cell | Neighbours (within 1.2 times either atom's nearest, as they are or scaled by covalent radii, with no atom but hydrogen between; a cation among anions lists only those) |
| --- | --- | --- |
| O1 | 4 | 7 Na at 2.28–2.43 Å |
| Na1 | 8 | 2 O at 2.29–2.37 Å; 2 Sb at 3.30–3.34 Å |
| Na2 | 8 | 1 O at 2.28 Å; 3 Sb at 3.25–3.53 Å |
| Na3 | 4 | 1 O at 2.43 Å; 3 Sb at 3.24–3.56 Å |
| Sb1 | 4 | 13 Na at 3.24–3.56 Å |

The main mesh makes the crystal repeat after at least 31.8 Å, with 72 k-points. On it r²SCAN-L's least direct gap is 1.60 eV. VASP's susceptibility, in 10⁻⁶ cm³ per mole of cells, and its tensors, in ppm, are:

```
Approximate magnetic susceptibility, vGv (10^-6 cm^3/mole)
     1       -270.146396          0.000000          0.000000
     2          0.000000       -274.603468          0.000000
     3          0.000000          0.000000       -266.887159

CSA tensor (J. Mason, Solid State Nucl. Magn. Reson. 2, 285 (1993))
  for chemical shielding  (including the isotropic core contribution)
  BDIR labels direction of applied magnetic field (i.e. B0)
  For BDIR==1, B0 along x-axis, etc.
  Induced field listed along cartesian directions for each BDIR
 ------------------------------------------------------------------------------------------
                 EXCLUDING G=0 CONTRIBUTION              INCLUDING G=0 CONTRIBUTION
 ------------------------------------------------------------------------------------------
  ion  BDIR            X           Y           Z                X           Y           Z
          (   iso_shield        span        skew ) (   iso_shield        span        skew )
 ------------------------------------------------------------------------------------------
    1     1     103.3855     -0.0000     -5.2956         110.0657     -0.0000     -5.2956
          2       0.0000    101.0509     -0.0000           0.0000    107.8294     -0.0000
          3      -6.4184     -0.0000     70.5877          -6.4184     -0.0000     77.1902
          (      91.6747     34.8269     -0.8077 ) (      98.3618     34.9001     -0.8138 )
    2     1     103.3855     -0.0000      5.2956         110.0657     -0.0000      5.2956
          2       0.0000    101.0509      0.0000           0.0000    107.8294      0.0000
          3       6.4184     -0.0000     70.5877           6.4184     -0.0000     77.1902
          (      91.6747     34.8269     -0.8077 ) (      98.3618     34.9001     -0.8138 )
    3     1     103.3855     -0.0000     -5.2956         110.0657     -0.0000     -5.2956
          2      -0.0000    101.0509     -0.0000          -0.0000    107.8294     -0.0000
          3      -6.4184      0.0000     70.5877          -6.4184      0.0000     77.1902
          (      91.6747     34.8269     -0.8077 ) (      98.3618     34.9001     -0.8138 )
    4     1     103.3855     -0.0000      5.2956         110.0657     -0.0000      5.2956
          2      -0.0000    101.0509     -0.0000          -0.0000    107.8294     -0.0000
          3       6.4184     -0.0000     70.5877           6.4184     -0.0000     77.1902
          (      91.6747     34.8269     -0.8077 ) (      98.3618     34.9001     -0.8138 )
    5     1     496.4763      1.2939     -2.9990         503.1565      1.2939     -2.9990
          2       1.4813    495.0271      6.9460           1.4813    501.8055      6.9460
          3      -4.3928      7.7743    497.1483          -4.3928      7.7743    503.7508
          (     496.2172     16.7401     -0.1936 ) (     502.9043     16.7159     -0.1961 )
    6     1     496.4763      1.2939      2.9990         503.1565      1.2939      2.9990
          2       1.4813    495.0271     -6.9460           1.4813    501.8055     -6.9460
          3       4.3928     -7.7743    497.1483           4.3928     -7.7743    503.7508
          (     496.2172     16.7401     -0.1936 ) (     502.9043     16.7159     -0.1961 )
    7     1     496.4763      1.2939     -2.9990         503.1565      1.2939     -2.9990
          2       1.4813    495.0271      6.9460           1.4813    501.8055      6.9460
          3      -4.3928      7.7743    497.1483          -4.3928      7.7743    503.7508
          (     496.2172     16.7401     -0.1936 ) (     502.9043     16.7159     -0.1961 )
    8     1     496.4763      1.2939      2.9990         503.1565      1.2939      2.9990
          2       1.4813    495.0271     -6.9460           1.4813    501.8055     -6.9460
          3       4.3928     -7.7743    497.1483           4.3928     -7.7743    503.7508
          (     496.2172     16.7401     -0.1936 ) (     502.9043     16.7159     -0.1961 )
    9     1     488.1241    -16.7458     -1.2518         494.8044    -16.7458     -1.2518
          2     -17.6997    495.9490     -6.3197         -17.6997    502.7274     -6.3197
          3      -0.4118     -6.4001    493.4147          -0.4118     -6.4001    500.0173
          (     492.4959     37.5863     -0.0665 ) (     499.1830     37.6058     -0.0605 )
   10     1     488.1241     16.7458      1.2518         494.8044     16.7458      1.2518
          2      17.6997    495.9490     -6.3197          17.6997    502.7274     -6.3197
          3       0.4118     -6.4001    493.4147           0.4118     -6.4001    500.0173
          (     492.4959     37.5863     -0.0665 ) (     499.1830     37.6058     -0.0605 )
   11     1     488.1241    -16.7458     -1.2518         494.8044    -16.7458     -1.2518
          2     -17.6997    495.9490     -6.3197         -17.6997    502.7274     -6.3197
          3      -0.4118     -6.4001    493.4147          -0.4118     -6.4001    500.0173
          (     492.4959     37.5863     -0.0665 ) (     499.1830     37.6058     -0.0605 )
   12     1     488.1241     16.7458      1.2518         494.8044     16.7458      1.2518
          2      17.6997    495.9490     -6.3197          17.6997    502.7274     -6.3197
          3       0.4118     -6.4001    493.4147           0.4118     -6.4001    500.0173
          (     492.4959     37.5863     -0.0665 ) (     499.1830     37.6058     -0.0605 )
   13     1     488.1241    -16.7458      1.2518         494.8044    -16.7458      1.2518
          2     -17.6997    495.9490      6.3197         -17.6997    502.7274      6.3197
          3       0.4118      6.4001    493.4147           0.4118      6.4001    500.0173
          (     492.4959     37.5863     -0.0665 ) (     499.1830     37.6058     -0.0605 )
   14     1     503.7693     -0.0000     -9.5848         510.4496     -0.0000     -9.5848
          2       0.0000    528.5354      0.0000           0.0000    535.3138      0.0000
          3     -12.8873     -0.0000    486.4139         -12.8873     -0.0000    493.0164
          (     506.2395     47.6407     -0.1920 ) (     512.9266     47.8015     -0.1900 )
   15     1     503.7693     -0.0000      9.5848         510.4496     -0.0000      9.5848
          2       0.0000    528.5354      0.0000           0.0000    535.3138      0.0000
          3      12.8873     -0.0000    486.4139          12.8873     -0.0000    493.0164
          (     506.2395     47.6407     -0.1920 ) (     512.9266     47.8015     -0.1900 )
   16     1     488.1241     16.7458     -1.2518         494.8044     16.7458     -1.2518
          2      17.6997    495.9490      6.3197          17.6997    502.7274      6.3197
          3      -0.4118      6.4001    493.4147          -0.4118      6.4001    500.0173
          (     492.4959     37.5863     -0.0665 ) (     499.1830     37.6058     -0.0605 )
   17     1     488.1241    -16.7458      1.2518         494.8044    -16.7458      1.2518
          2     -17.6997    495.9490      6.3197         -17.6997    502.7274      6.3197
          3       0.4118      6.4001    493.4147           0.4118      6.4001    500.0173
          (     492.4959     37.5863     -0.0665 ) (     499.1830     37.6058     -0.0605 )
   18     1     503.7693     -0.0000     -9.5848         510.4496     -0.0000     -9.5848
          2       0.0000    528.5354      0.0000           0.0000    535.3138      0.0000
          3     -12.8873      0.0000    486.4139         -12.8873      0.0000    493.0164
          (     506.2395     47.6407     -0.1920 ) (     512.9266     47.8015     -0.1900 )
   19     1     503.7693      0.0000      9.5848         510.4496      0.0000      9.5848
          2      -0.0000    528.5354      0.0000          -0.0000    535.3138      0.0000
          3      12.8873      0.0000    486.4139          12.8873      0.0000    493.0164
          (     506.2395     47.6407     -0.1920 ) (     512.9266     47.8015     -0.1900 )
   20     1     488.1241     16.7458     -1.2518         494.8044     16.7458     -1.2518
          2      17.6997    495.9490      6.3197          17.6997    502.7274      6.3197
          3      -0.4118      6.4001    493.4147          -0.4118      6.4001    500.0173
          (     492.4959     37.5863     -0.0665 ) (     499.1830     37.6058     -0.0605 )
   21     1     496.4763     -1.2939     -2.9990         503.1565     -1.2939     -2.9990
          2      -1.4813    495.0271     -6.9460          -1.4813    501.8055     -6.9460
          3      -4.3928     -7.7743    497.1483          -4.3928     -7.7743    503.7508
          (     496.2172     16.7401     -0.1936 ) (     502.9043     16.7159     -0.1961 )
   22     1     496.4763     -1.2939      2.9990         503.1565     -1.2939      2.9990
          2      -1.4813    495.0271      6.9460          -1.4813    501.8055      6.9460
          3       4.3928      7.7743    497.1483           4.3928      7.7743    503.7508
          (     496.2172     16.7401     -0.1936 ) (     502.9043     16.7159     -0.1961 )
   23     1     496.4763     -1.2939     -2.9990         503.1565     -1.2939     -2.9990
          2      -1.4813    495.0271     -6.9460          -1.4813    501.8055     -6.9460
          3      -4.3928     -7.7743    497.1483          -4.3928     -7.7743    503.7508
          (     496.2172     16.7401     -0.1936 ) (     502.9043     16.7159     -0.1961 )
   24     1     496.4763     -1.2939      2.9990         503.1565     -1.2939      2.9990
          2      -1.4813    495.0271      6.9460          -1.4813    501.8055      6.9460
          3       4.3928      7.7743    497.1483           4.3928      7.7743    503.7508
          (     496.2172     16.7401     -0.1936 ) (     502.9043     16.7159     -0.1961 )
   25     1    4121.9700     -0.0000    -11.6374        4128.6502     -0.0000    -11.6374
          2       0.0000   4146.4921      0.0000           0.0000   4153.2706      0.0000
          3     -16.5840      0.0000   3937.6734         -16.5840      0.0000   3944.2759
          (    4068.7118    209.8929     -0.7766 ) (    4075.3989    210.0684     -0.7758 )
   26     1    4121.9700     -0.0000     11.6374        4128.6502     -0.0000     11.6374
          2       0.0000   4146.4921      0.0000           0.0000   4153.2706      0.0000
          3      16.5840      0.0000   3937.6734          16.5840      0.0000   3944.2759
          (    4068.7118    209.8929     -0.7766 ) (    4075.3989    210.0684     -0.7758 )
   27     1    4121.9700     -0.0000    -11.6374        4128.6502     -0.0000    -11.6374
          2       0.0000   4146.4921      0.0000           0.0000   4153.2706      0.0000
          3     -16.5840      0.0000   3937.6734         -16.5840      0.0000   3944.2759
          (    4068.7118    209.8929     -0.7766 ) (    4075.3989    210.0684     -0.7758 )
   28     1    4121.9700     -0.0000     11.6374        4128.6502     -0.0000     11.6374
          2      -0.0000   4146.4921      0.0000          -0.0000   4153.2706      0.0000
          3      16.5840     -0.0000   3937.6734          16.5840     -0.0000   3944.2759
          (    4068.7118    209.8929     -0.7766 ) (    4075.3989    210.0684     -0.7758 )
```

The susceptibility's mean is -270.5. For a cell of 594.2 Å³ that is -0.756×10⁻⁶ by volume, so the sample's own field adds −(8π/3) × (-0.756) = 6.33 ppm. Atom 1's tensor without that term has the diagonal 103.39, 101.05, 70.59, whose mean is 91.67. With the term, and averaged over like atoms, O1 has 98.01 ppm. Like atoms differ by at most 0.00 ppm before they are averaged.

| Site | σ₁₁ | σ₂₂ | σ₃₃ | Isotropic |
| --- | --- | --- | --- | --- |
| O1 | 75.8 | 107.5 | 110.7 | 98.0 |
| Na1 | 493.6 | 503.6 | 510.4 | 502.6 |
| Na2 | 479.6 | 499.6 | 517.3 | 498.8 |
| Na3 | 487.2 | 515.6 | 535.0 | 512.6 |
| Sb1 | 3942.8 | 4129.4 | 4152.9 | 4075.0 |

The coarser mesh makes the crystal repeat after at least 23.7 Å, with 32 k-points. On it r²SCAN-L's least direct gap is 1.85 eV. VASP's susceptibility, in 10⁻⁶ cm³ per mole of cells, and its tensors, in ppm, are:

```
Approximate magnetic susceptibility, vGv (10^-6 cm^3/mole)
     1       -271.295427          0.000000          0.000000
     2          0.000000       -263.362477          0.000000
     3          0.000000          0.000000       -252.157758

CSA tensor (J. Mason, Solid State Nucl. Magn. Reson. 2, 285 (1993))
  for chemical shielding  (including the isotropic core contribution)
  BDIR labels direction of applied magnetic field (i.e. B0)
  For BDIR==1, B0 along x-axis, etc.
  Induced field listed along cartesian directions for each BDIR
 ------------------------------------------------------------------------------------------
                 EXCLUDING G=0 CONTRIBUTION              INCLUDING G=0 CONTRIBUTION
 ------------------------------------------------------------------------------------------
  ion  BDIR            X           Y           Z                X           Y           Z
          (   iso_shield        span        skew ) (   iso_shield        span        skew )
 ------------------------------------------------------------------------------------------
    1     1     107.2140      0.0000     -6.2140         113.9064      0.0000     -6.2140
          2      -0.0000    104.4548      0.0000          -0.0000    110.9350      0.0000
          3      -6.4428      0.0000    110.4483          -6.4428      0.0000    116.6216
          (     107.3723     13.0635      0.6700 ) (     113.8210     12.9448      0.6688 )
    2     1     107.2140     -0.0000      6.2140         113.9064     -0.0000      6.2140
          2       0.0000    104.4548      0.0000           0.0000    110.9350      0.0000
          3       6.4428     -0.0000    110.4483           6.4428     -0.0000    116.6216
          (     107.3723     13.0635      0.6700 ) (     113.8210     12.9448      0.6688 )
    3     1     107.2140      0.0000     -6.2140         113.9064      0.0000     -6.2140
          2      -0.0000    104.4548      0.0000          -0.0000    110.9350      0.0000
          3      -6.4428      0.0000    110.4483          -6.4428      0.0000    116.6216
          (     107.3723     13.0635      0.6700 ) (     113.8210     12.9448      0.6688 )
    4     1     107.2140     -0.0000      6.2140         113.9064     -0.0000      6.2140
          2       0.0000    104.4548      0.0000           0.0000    110.9350      0.0000
          3       6.4428     -0.0000    110.4483           6.4428     -0.0000    116.6216
          (     107.3723     13.0635      0.6700 ) (     113.8210     12.9448      0.6688 )
    5     1     495.8699      1.2830     -3.0443         502.5623      1.2830     -3.0443
          2       1.4803    494.5718      6.8992           1.4803    501.0520      6.8992
          3      -4.2596      7.6480    496.5493          -4.2596      7.6480    502.7226
          (     495.6636     16.5323     -0.1910 ) (     502.1123     16.4708     -0.2283 )
    6     1     495.8699      1.2830      3.0443         502.5623      1.2830      3.0443
          2       1.4803    494.5718     -6.8992           1.4803    501.0520     -6.8992
          3       4.2596     -7.6480    496.5493           4.2596     -7.6480    502.7226
          (     495.6636     16.5323     -0.1910 ) (     502.1123     16.4708     -0.2283 )
    7     1     495.8699      1.2830     -3.0443         502.5623      1.2830     -3.0443
          2       1.4803    494.5718      6.8992           1.4803    501.0520      6.8992
          3      -4.2596      7.6480    496.5493          -4.2596      7.6480    502.7226
          (     495.6636     16.5323     -0.1910 ) (     502.1123     16.4708     -0.2283 )
    8     1     495.8699      1.2830      3.0443         502.5623      1.2830      3.0443
          2       1.4803    494.5718     -6.8992           1.4803    501.0520     -6.8992
          3       4.2596     -7.6480    496.5493           4.2596     -7.6480    502.7226
          (     495.6636     16.5323     -0.1910 ) (     502.1123     16.4708     -0.2283 )
    9     1     487.6737    -16.7614     -1.2163         494.3661    -16.7614     -1.2163
          2     -17.5544    496.2859     -7.0817         -17.5544    502.7661     -7.0817
          3      -0.1342     -7.0721    497.2207          -0.1342     -7.0721    503.3940
          (     493.7267     38.3475     -0.2020 ) (     500.1754     38.2659     -0.1871 )
   10     1     487.6737     16.7614      1.2163         494.3661     16.7614      1.2163
          2      17.5544    496.2859     -7.0817          17.5544    502.7661     -7.0817
          3       0.1342     -7.0721    497.2207           0.1342     -7.0721    503.3940
          (     493.7267     38.3475     -0.2020 ) (     500.1754     38.2659     -0.1871 )
   11     1     487.6737    -16.7614     -1.2163         494.3661    -16.7614     -1.2163
          2     -17.5544    496.2859     -7.0817         -17.5544    502.7661     -7.0817
          3      -0.1342     -7.0721    497.2207          -0.1342     -7.0721    503.3940
          (     493.7267     38.3475     -0.2020 ) (     500.1754     38.2659     -0.1871 )
   12     1     487.6737     16.7614      1.2163         494.3661     16.7614      1.2163
          2      17.5544    496.2859     -7.0817          17.5544    502.7661     -7.0817
          3       0.1342     -7.0721    497.2207           0.1342     -7.0721    503.3940
          (     493.7267     38.3475     -0.2020 ) (     500.1754     38.2659     -0.1871 )
   13     1     487.6737    -16.7614      1.2163         494.3661    -16.7614      1.2163
          2     -17.5544    496.2859      7.0817         -17.5544    502.7661      7.0817
          3       0.1342      7.0721    497.2207           0.1342      7.0721    503.3940
          (     493.7267     38.3475     -0.2020 ) (     500.1754     38.2659     -0.1871 )
   14     1     503.7319      0.0000     -9.0201         510.4244      0.0000     -9.0201
          2       0.0000    528.7466      0.0000           0.0000    535.2268      0.0000
          3     -13.1941     -0.0000    487.6740         -13.1941     -0.0000    493.8474
          (     506.7175     46.7488     -0.1727 ) (     513.1662     46.9498     -0.1807 )
   15     1     503.7319      0.0000      9.0201         510.4244      0.0000      9.0201
          2       0.0000    528.7466      0.0000           0.0000    535.2268      0.0000
          3      13.1941      0.0000    487.6740          13.1941      0.0000    493.8474
          (     506.7175     46.7488     -0.1727 ) (     513.1662     46.9498     -0.1807 )
   16     1     487.6737     16.7614     -1.2163         494.3661     16.7614     -1.2163
          2      17.5544    496.2859      7.0817          17.5544    502.7661      7.0817
          3      -0.1342      7.0721    497.2207          -0.1342      7.0721    503.3940
          (     493.7267     38.3475     -0.2020 ) (     500.1754     38.2659     -0.1871 )
   17     1     487.6737    -16.7614      1.2163         494.3661    -16.7614      1.2163
          2     -17.5544    496.2859      7.0817         -17.5544    502.7661      7.0817
          3       0.1342      7.0721    497.2207           0.1342      7.0721    503.3940
          (     493.7267     38.3475     -0.2020 ) (     500.1754     38.2659     -0.1871 )
   18     1     503.7319     -0.0000     -9.0201         510.4244     -0.0000     -9.0201
          2      -0.0000    528.7466      0.0000          -0.0000    535.2268      0.0000
          3     -13.1941     -0.0000    487.6740         -13.1941     -0.0000    493.8474
          (     506.7175     46.7488     -0.1727 ) (     513.1662     46.9498     -0.1807 )
   19     1     503.7319      0.0000      9.0201         510.4244      0.0000      9.0201
          2       0.0000    528.7466     -0.0000           0.0000    535.2268     -0.0000
          3      13.1941      0.0000    487.6740          13.1941      0.0000    493.8474
          (     506.7175     46.7488     -0.1727 ) (     513.1662     46.9498     -0.1807 )
   20     1     487.6737     16.7614     -1.2163         494.3661     16.7614     -1.2163
          2      17.5544    496.2859      7.0817          17.5544    502.7661      7.0817
          3      -0.1342      7.0721    497.2207          -0.1342      7.0721    503.3940
          (     493.7267     38.3475     -0.2020 ) (     500.1754     38.2659     -0.1871 )
   21     1     495.8699     -1.2830     -3.0443         502.5623     -1.2830     -3.0443
          2      -1.4803    494.5718     -6.8992          -1.4803    501.0520     -6.8992
          3      -4.2596     -7.6480    496.5493          -4.2596     -7.6480    502.7226
          (     495.6636     16.5323     -0.1910 ) (     502.1123     16.4708     -0.2283 )
   22     1     495.8699     -1.2830      3.0443         502.5623     -1.2830      3.0443
          2      -1.4803    494.5718      6.8992          -1.4803    501.0520      6.8992
          3       4.2596      7.6480    496.5493           4.2596      7.6480    502.7226
          (     495.6636     16.5323     -0.1910 ) (     502.1123     16.4708     -0.2283 )
   23     1     495.8699     -1.2830     -3.0443         502.5623     -1.2830     -3.0443
          2      -1.4803    494.5718     -6.8992          -1.4803    501.0520     -6.8992
          3      -4.2596     -7.6480    496.5493          -4.2596     -7.6480    502.7226
          (     495.6636     16.5323     -0.1910 ) (     502.1123     16.4708     -0.2283 )
   24     1     495.8699     -1.2830      3.0443         502.5623     -1.2830      3.0443
          2      -1.4803    494.5718      6.8992          -1.4803    501.0520      6.8992
          3       4.2596      7.6480    496.5493           4.2596      7.6480    502.7226
          (     495.6636     16.5323     -0.1910 ) (     502.1123     16.4708     -0.2283 )
   25     1    4139.9220      0.0000      2.2323        4146.6145      0.0000      2.2323
          2      -0.0000   4277.9227      0.0000          -0.0000   4284.4029      0.0000
          3      -6.8272      0.0000   4136.6500          -6.8272      0.0000   4142.8233
          (    4184.8316    142.4571      0.9208 ) (    4191.2802    142.6625      0.9165 )
   26     1    4139.9220     -0.0000     -2.2323        4146.6145     -0.0000     -2.2323
          2      -0.0000   4277.9227     -0.0000          -0.0000   4284.4029     -0.0000
          3       6.8272     -0.0000   4136.6500           6.8272     -0.0000   4142.8233
          (    4184.8316    142.4571      0.9208 ) (    4191.2802    142.6625      0.9165 )
   27     1    4139.9220      0.0000      2.2323        4146.6145      0.0000      2.2323
          2      -0.0000   4277.9227      0.0000          -0.0000   4284.4029      0.0000
          3      -6.8272      0.0000   4136.6500          -6.8272      0.0000   4142.8233
          (    4184.8316    142.4571      0.9208 ) (    4191.2802    142.6625      0.9165 )
   28     1    4139.9220     -0.0000     -2.2323        4146.6145     -0.0000     -2.2323
          2      -0.0000   4277.9227     -0.0000          -0.0000   4284.4029     -0.0000
          3       6.8272     -0.0000   4136.6500           6.8272     -0.0000   4142.8233
          (    4184.8316    142.4571      0.9208 ) (    4191.2802    142.6625      0.9165 )
```

The susceptibility's mean is -262.3. For a cell of 594.2 Å³ that is -0.733×10⁻⁶ by volume, so the sample's own field adds −(8π/3) × (-0.733) = 6.14 ppm. Atom 1's tensor without that term has the diagonal 107.21, 104.45, 110.45, whose mean is 107.37. With the term, and averaged over like atoms, O1 has 113.51 ppm. Like atoms differ by at most 0.00 ppm before they are averaged.

| Site | σ₁₁ | σ₂₂ | σ₃₃ | Isotropic |
| --- | --- | --- | --- | --- |
| O1 | 108.5 | 110.6 | 121.4 | 113.5 |
| Na1 | 493.0 | 503.0 | 509.4 | 501.8 |
| Na2 | 479.5 | 502.3 | 517.8 | 499.9 |
| Na3 | 488.0 | 515.7 | 534.9 | 512.9 |
| Sb1 | 4141.5 | 4147.4 | 4284.1 | 4191.0 |

| Site | Atoms | Isotropic shielding (ppm) | Span (ppm) | Skew |
| --- | --- | --- | --- | --- |
| O1 | 4 | 98.0 ± 15.5 | 34.9 ± 21.9 | -0.81 |
| Na1 | 8 | 502.6 ± 0.7 | 16.7 ± 0.2 | -0.20 |
| Na2 | 8 | 498.8 ± 1.0 | 37.6 ± 0.7 | -0.06 |
| Na3 | 4 | 512.6 ± 0.3 | 47.8 ± 0.9 | -0.19 |
| Sb1 | 4 | 4075.0 ± 115.9 | 210.1 ± 67.4 | -0.78 |

## Na3Sb, a competing phase

It has no shieldings, since the electrons didn't settle.

## Na2O, a competing phase

Within 0.02 Å its space group is Fm-3m, and its cell of 3 atoms has these vectors in Å, which fix x, y and z: a₁ = (0.0000, 2.7297, 2.7297); a₂ = (2.7297, 0.0000, 2.7297); a₃ = (2.7297, 2.7297, 0.0000). Each atom's number in VASP's tables for this cell (a supercell has its own), its site and its fractional coordinates are:

```
  1 O1    0.00000 0.00000 0.00000
  2 Na1   0.25000 0.25000 0.25000
  3 Na1   0.75000 0.75000 0.75000
```

| Site | Atoms in the cell | Neighbours (within 1.2 times either atom's nearest, as they are or scaled by covalent radii, with no atom but hydrogen between; a cation among anions lists only those) |
| --- | --- | --- |
| O1 | 1 | 8 Na at 2.36 Å |
| Na1 | 2 | 4 O at 2.36 Å |

The main mesh makes the crystal repeat after at least 38.2 Å, with 1372 k-points. On it r²SCAN-L's least direct gap is 2.53 eV. VASP's susceptibility, in 10⁻⁶ cm³ per mole of cells, and its tensors, in ppm, are:

```
Approximate magnetic susceptibility, vGv (10^-6 cm^3/mole)
     1        -18.880915          0.000000         -0.000000
     2          0.000000        -18.880915         -0.000000
     3          0.000000          0.000000        -18.880915

CSA tensor (J. Mason, Solid State Nucl. Magn. Reson. 2, 285 (1993))
  for chemical shielding  (including the isotropic core contribution)
  BDIR labels direction of applied magnetic field (i.e. B0)
  For BDIR==1, B0 along x-axis, etc.
  Induced field listed along cartesian directions for each BDIR
 ------------------------------------------------------------------------------------------
                 EXCLUDING G=0 CONTRIBUTION              INCLUDING G=0 CONTRIBUTION
 ------------------------------------------------------------------------------------------
  ion  BDIR            X           Y           Z                X           Y           Z
          (   iso_shield        span        skew ) (   iso_shield        span        skew )
 ------------------------------------------------------------------------------------------
    1     1     216.6216     -0.0000      0.0000         222.6510     -0.0000      0.0000
          2      -0.0000    216.6216     -0.0000          -0.0000    222.6510     -0.0000
          3      -0.0000     -0.0000    216.6216          -0.0000     -0.0000    222.6510
          (     216.6216      0.0000      0.0000 ) (     222.6510      0.0000      0.0000 )
    2     1     498.0187      0.0000     -0.0000         504.0480      0.0000     -0.0000
          2       0.0000    498.0187      0.0000           0.0000    504.0480      0.0000
          3       0.0000      0.0000    498.0187           0.0000      0.0000    504.0480
          (     498.0187      0.0000      0.0000 ) (     504.0480      0.0000      0.0000 )
    3     1     498.0187      0.0000      0.0000         504.0480      0.0000      0.0000
          2       0.0000    498.0187      0.0000          -0.0000    504.0480      0.0000
          3      -0.0000     -0.0000    498.0187          -0.0000     -0.0000    504.0480
          (     498.0187      0.0000      0.0000 ) (     504.0480      0.0000      0.0000 )
```

The susceptibility's mean is -18.9. For a cell of 40.7 Å³ that is -0.771×10⁻⁶ by volume, so the sample's own field adds −(8π/3) × (-0.771) = 6.46 ppm. Atom 1's tensor without that term has the diagonal 216.62, 216.62, 216.62, whose mean is 216.62. With the term, and averaged over like atoms, O1 has 223.08 ppm. Like atoms differ by at most 0.00 ppm before they are averaged.

| Site | σ₁₁ | σ₂₂ | σ₃₃ | Isotropic |
| --- | --- | --- | --- | --- |
| O1 | 223.1 | 223.1 | 223.1 | 223.1 |
| Na1 | 504.5 | 504.5 | 504.5 | 504.5 |

The coarser mesh makes the crystal repeat after at least 27.3 Å, with 500 k-points. On it r²SCAN-L's least direct gap is 2.71 eV. VASP's susceptibility, in 10⁻⁶ cm³ per mole of cells, and its tensors, in ppm, are:

```
Approximate magnetic susceptibility, vGv (10^-6 cm^3/mole)
     1        -19.097359          0.000000         -0.000000
     2         -0.000000        -19.097359         -0.000000
     3          0.000000          0.000000        -19.097359

CSA tensor (J. Mason, Solid State Nucl. Magn. Reson. 2, 285 (1993))
  for chemical shielding  (including the isotropic core contribution)
  BDIR labels direction of applied magnetic field (i.e. B0)
  For BDIR==1, B0 along x-axis, etc.
  Induced field listed along cartesian directions for each BDIR
 ------------------------------------------------------------------------------------------
                 EXCLUDING G=0 CONTRIBUTION              INCLUDING G=0 CONTRIBUTION
 ------------------------------------------------------------------------------------------
  ion  BDIR            X           Y           Z                X           Y           Z
          (   iso_shield        span        skew ) (   iso_shield        span        skew )
 ------------------------------------------------------------------------------------------
    1     1     217.6611      0.0000      0.0000         223.8050      0.0000      0.0000
          2      -0.0000    217.6611      0.0000          -0.0000    223.8050      0.0000
          3      -0.0000      0.0000    217.6611          -0.0000      0.0000    223.8050
          (     217.6611      0.0000      0.0000 ) (     223.8050      0.0000      0.0000 )
    2     1     498.0579      0.0000      0.0000         504.2017      0.0000      0.0000
          2      -0.0000    498.0579     -0.0000          -0.0000    504.2017     -0.0000
          3       0.0000     -0.0000    498.0579           0.0000     -0.0000    504.2017
          (     498.0579      0.0000      0.0000 ) (     504.2017      0.0000      0.0000 )
    3     1     498.0579     -0.0000     -0.0000         504.2017     -0.0000     -0.0000
          2       0.0000    498.0579     -0.0000           0.0000    504.2017     -0.0000
          3       0.0000     -0.0000    498.0579           0.0000     -0.0000    504.2017
          (     498.0579      0.0000      0.0000 ) (     504.2017      0.0000      0.0000 )
```

The susceptibility's mean is -19.1. For a cell of 40.7 Å³ that is -0.780×10⁻⁶ by volume, so the sample's own field adds −(8π/3) × (-0.780) = 6.53 ppm. Atom 1's tensor without that term has the diagonal 217.66, 217.66, 217.66, whose mean is 217.66. With the term, and averaged over like atoms, O1 has 224.19 ppm. Like atoms differ by at most 0.00 ppm before they are averaged.

| Site | σ₁₁ | σ₂₂ | σ₃₃ | Isotropic |
| --- | --- | --- | --- | --- |
| O1 | 224.2 | 224.2 | 224.2 | 224.2 |
| Na1 | 504.6 | 504.6 | 504.6 | 504.6 |

| Site | Atoms | Isotropic shielding (ppm) | Span (ppm) | Skew |
| --- | --- | --- | --- | --- |
| O1 | 1 | 223.1 ± 1.1 | 0.0 ± <0.1 | none |
| Na1 | 2 | 504.5 ± 0.1 | 0.0 ± <0.1 | none |

## Shifts

O's mean shielding in Na2O is 223.1 ppm, so O1 has a shift of 223.1 − (98.0) = +125.1 ppm. The others follow in the same way.

| Element | Reference | Its mean shielding (ppm) |
| --- | --- | --- |
| O | Na2O | 223.1 |
| Na | Na2O | 504.5 |

| Phase | Site | Reference | Shift (ppm) |
| --- | --- | --- | --- |
| S1 | O1 | Na2O | +125.1 ± 14.4 |
| S1 | Na1 | Na2O | +1.9 ± 0.9 |
| S1 | Na2 | Na2O | +5.6 ± 0.9 |
| S1 | Na3 | Na2O | -8.1 ± 0.2 |

## Pictures

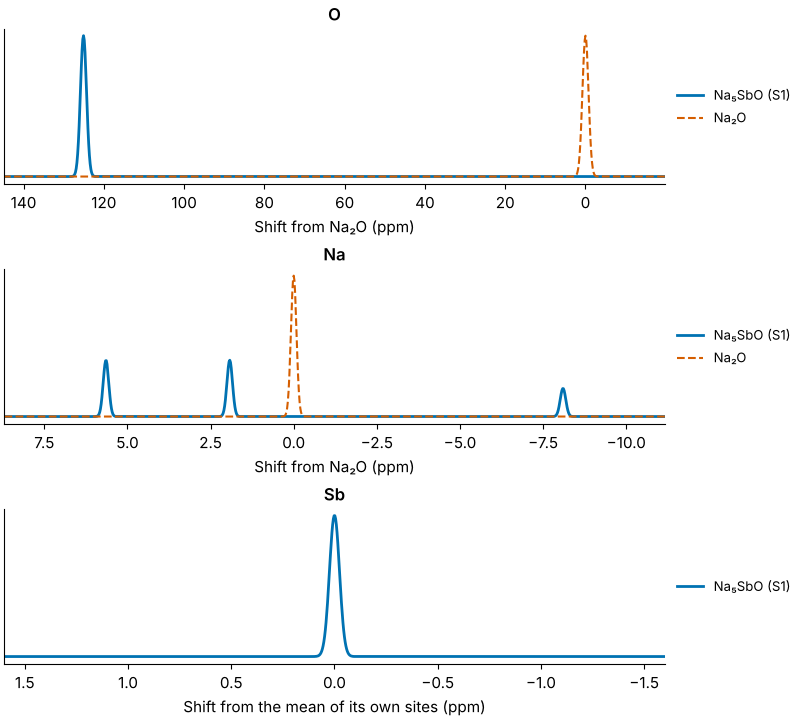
The isotropic NMR lines of Na5SbO (S1) and of its competing phases, as fast spinning would leave them, in r²SCAN-L. Areas follow the numbers of atoms. The widths are only for drawing, and quadrupolar shifts and broadening are left out.

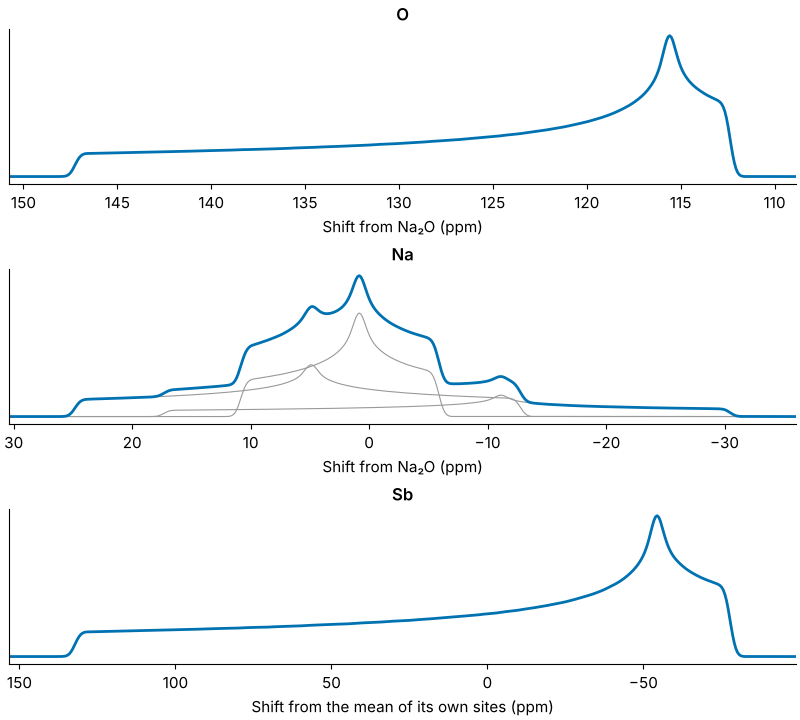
The lines of a powder of Na5SbO (S1) at rest, from the shieldings' anisotropy alone. Thick lines are the sums, and thin ones single sites. Quadrupolar and dipolar broadening are left out.

## Wall times

Each is the whole time from the start to the converged result. Like runs can differ several times over from one machine to another.

```
VASP, r²SCAN-L, NMR shieldings, Na5SbO (S1), 28 atoms, 600 eV, 72 k-points: 70.5 min on 60 virtual CPU cores (Intel(R) Xeon(R) Processor)
VASP, r²SCAN-L, NMR shieldings, Na5SbO (S1), 28 atoms, 600 eV, 32 k-points: 67.5 min on 60 virtual CPU cores (Intel(R) Xeon(R) Processor)
VASP, r²SCAN-L, NMR shieldings, Na2O, 3 atoms, 600 eV, 1372 k-points: 2.7 min on 16 virtual CPU cores (AMD EPYC)
VASP, r²SCAN-L, NMR shieldings, Na2O, 3 atoms, 600 eV, 500 k-points: 1.9 min on 16 virtual CPU cores (AMD EPYC)
```
